# The search for the structures of K16CaPb11Br32O4 (part 2 of 2)

The nominal charges in K16CaPb11Br32O4 are K +1, Ca +2, Pb +2, Br -1 and O -2. A search relaxed 33148 starts, in cells of up to 64 atoms, and found 4096 distinct states, numbered from the lowest. These energies come from a learned interatomic potential, not from DFT, and are for static structures at zero pressure. They are in meV per atom above the lowest state. A structure is given by its space group, its conventional cell in Å and degrees, and one atom of each site, with its Wyckoff position and fractional coordinates. Wave vectors and meshes refer to the primitive cell that was calculated, which isn't always the one printed. An atom's neighbours are those within 1.2 times the distance of its nearest, with each distance scaled by the two atoms' covalent radii, and any within the sum of those radii.

## The low-lying structures

S12, with 64 atoms in the cell that was calculated:
P1; a 11.650, b 11.984, c 17.163, α 100.3, β 101.0, γ 114.9
K 0.644 0.101 0.617
K 0.329 0.554 0.846
K 0.877 0.734 0.745
K 0.999 0.108 0.135
K 0.866 0.439 0.356
K 0.713 0.994 0.332
K 0.180 0.812 0.025
K 0.152 0.243 0.965
K 0.028 0.509 0.627
K 0.635 0.097 0.121
K 0.883 0.744 0.236
K 0.017 0.112 0.640
K 0.876 0.431 0.869
K 0.176 0.829 0.511
K 0.104 0.237 0.451
K 0.016 0.502 0.129
Ca 0.694 0.744 0.970
Pb 0.444 0.322 0.167
Pb 0.540 0.399 0.973
Pb 0.705 0.759 0.474
Pb 0.449 0.598 0.086
Pb 0.338 0.964 0.318
Pb 0.474 0.343 0.678
Pb 0.551 0.402 0.477
Pb 0.457 0.613 0.595
Pb 0.324 0.959 0.816
Pb 0.352 0.557 0.359
Pb 0.724 0.023 0.844
Br 0.734 0.873 0.653
Br 0.119 0.691 0.314
Br 0.917 0.222 0.276
Br 0.361 0.096 0.022
Br 0.397 0.831 0.196
Br 0.175 0.531 0.985
Br 0.853 0.208 0.516
Br 0.113 0.916 0.682
Br 0.528 0.874 0.935
Br 0.596 0.616 0.290
Br 0.726 0.416 0.165
Br 0.304 0.254 0.830
Br 0.568 0.184 0.306
Br 0.586 0.172 0.803
Br 0.217 0.391 0.164
Br 0.857 0.618 0.516
Br 0.735 0.872 0.139
Br 0.129 0.701 0.823
Br 0.931 0.207 0.793
Br 0.924 0.937 0.933
Br 0.967 0.935 0.424
Br 0.183 0.540 0.476
Br 0.843 0.212 0.001
Br 0.138 0.950 0.189
Br 0.501 0.858 0.440
Br 0.603 0.625 0.791
Br 0.754 0.417 0.681
Br 0.302 0.289 0.345
Br 0.383 0.825 0.693
Br 0.385 0.126 0.525
Br 0.232 0.395 0.654
Br 0.867 0.632 0.017
O 0.524 0.577 0.977
O 0.486 0.443 0.584
O 0.518 0.586 0.471
O 0.425 0.399 0.062
K has 6 to 8 Br/O at 2.76–3.86 Å (uncounted ones from 3.85); Ca has 6 Br/O at 2.19–3.00 Å; Pb has 3 to 6 Br/O at 2.17–3.32 Å (uncounted ones from 3.30).
Volume 31.90 Å³/atom. Energy +2.9 meV/atom.
By those neighbours, the K polyhedra share corners, edges and faces with one another and form a three-dimensional network; no two Ca share an anion; the Pb polyhedra share corners, edges and faces with one another and form isolated groups. All the bonds between cations and anions together form a three-dimensional network.

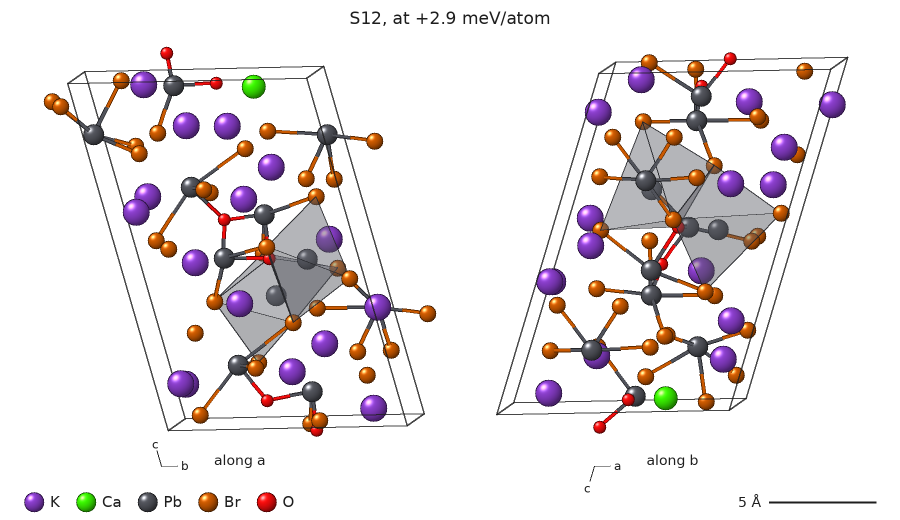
S12, at +2.9 meV/atom, seen along a (left) and along b (right), with its conventional cell outlined. Polyhedra are drawn round Pb where four to nine neighbours enclose it, and the bonds of K and Ca are left out.

S13, with 64 atoms in the cell that was calculated:
P1; a 11.771, b 11.970, c 17.208, α 99.7, β 101.9, γ 115.5
K 0.734 0.764 0.479
K 0.645 0.110 0.609
K 0.869 0.745 0.741
K 0.016 0.117 0.132
K 0.705 0.969 0.324
K 0.175 0.832 0.022
K 0.089 0.237 0.940
K 0.023 0.505 0.646
K 0.650 0.105 0.111
K 0.881 0.738 0.242
K 0.997 0.109 0.628
K 0.850 0.425 0.865
K 0.703 0.004 0.825
K 0.165 0.818 0.517
K 0.150 0.244 0.456
K 0.045 0.520 0.132
Ca 0.699 0.750 0.967
Pb 0.483 0.347 0.176
Pb 0.547 0.403 0.968
Pb 0.463 0.611 0.089
Pb 0.330 0.950 0.319
Pb 0.347 0.553 0.855
Pb 0.861 0.379 0.372
Pb 0.448 0.326 0.664
Pb 0.538 0.403 0.470
Pb 0.447 0.606 0.584
Pb 0.320 0.951 0.813
Pb 0.365 0.568 0.356
Br 0.725 0.880 0.652
Br 0.131 0.705 0.320
Br 0.928 0.209 0.279
Br 0.386 0.124 0.024
Br 0.378 0.817 0.189
Br 0.185 0.543 0.973
Br 0.857 0.229 0.495
Br 0.115 0.936 0.684
Br 0.516 0.858 0.933
Br 0.598 0.634 0.284
Br 0.773 0.424 0.200
Br 0.289 0.279 0.837
Br 0.587 0.179 0.300
Br 0.548 0.162 0.783
Br 0.240 0.391 0.140
Br 0.872 0.594 0.510
Br 0.741 0.871 0.136
Br 0.105 0.705 0.827
Br 0.923 0.242 0.766
Br 0.929 0.934 0.935
Br 0.968 0.946 0.428
Br 0.178 0.529 0.466
Br 0.849 0.233 0.006
Br 0.123 0.935 0.188
Br 0.506 0.862 0.434
Br 0.592 0.615 0.789
Br 0.728 0.423 0.670
Br 0.304 0.281 0.324
Br 0.342 0.786 0.691
Br 0.371 0.109 0.515
Br 0.222 0.393 0.654
Br 0.852 0.623 0.019
O 0.511 0.578 0.964
O 0.439 0.415 0.564
O 0.502 0.575 0.466
O 0.512 0.453 0.085
K has 6 to 8 Br/O at 2.62–3.82 Å (uncounted ones from 3.89); Ca has 6 Br/O at 2.26–2.97 Å; Pb has 3 to 6 Br/O at 2.16–3.33 Å (uncounted ones from 3.33).
Volume 32.01 Å³/atom. Energy +3.1 meV/atom.
By those neighbours, the K polyhedra share corners, edges and faces with one another and form a three-dimensional network; no two Ca share an anion; the Pb polyhedra share corners and edges with one another and form isolated groups and a three-dimensional network. All the bonds between cations and anions together form a three-dimensional network.

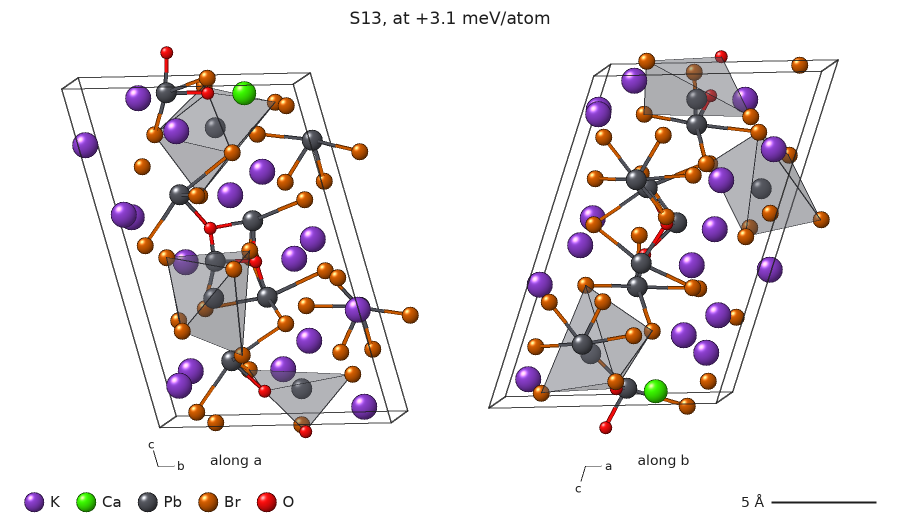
S13, at +3.1 meV/atom, seen along a (left) and along b (right), with its conventional cell outlined. Polyhedra are drawn round Pb where four to nine neighbours enclose it, and the bonds of K and Ca are left out.

S14, with 64 atoms in the cell that was calculated:
P1; a 11.654, b 11.941, c 17.209, α 99.8, β 101.5, γ 115.2
K 0.639 0.104 0.112
K 0.298 0.543 0.341
K 0.861 0.728 0.725
K 0.851 0.419 0.852
K 0.685 0.982 0.323
K 0.144 0.803 0.514
K 0.112 0.230 0.955
K 0.011 0.508 0.123
K 0.596 0.073 0.612
K 0.866 0.740 0.243
K 0.001 0.113 0.141
K 0.849 0.429 0.354
K 0.695 0.980 0.826
K 0.157 0.818 0.003
K 0.114 0.230 0.451
K 0.989 0.488 0.620
Ca 0.669 0.732 0.460
Pb 0.446 0.331 0.169
Pb 0.532 0.391 0.972
Pb 0.426 0.589 0.576
Pb 0.318 0.952 0.811
Pb 0.969 0.104 0.628
Pb 0.423 0.308 0.659
Pb 0.512 0.384 0.466
Pb 0.693 0.751 0.966
Pb 0.437 0.603 0.086
Pb 0.313 0.957 0.308
Pb 0.339 0.550 0.852
Br 0.723 0.869 0.632
Br 0.100 0.679 0.805
Br 0.913 0.207 0.767
Br 0.367 0.113 0.016
Br 0.372 0.822 0.686
Br 0.149 0.522 0.482
Br 0.555 0.171 0.800
Br 0.099 0.913 0.172
Br 0.495 0.853 0.430
Br 0.584 0.618 0.282
Br 0.704 0.400 0.663
Br 0.289 0.279 0.836
Br 0.552 0.166 0.289
Br 0.844 0.206 0.002
Br 0.214 0.395 0.151
Br 0.837 0.615 0.512
Br 0.721 0.867 0.141
Br 0.101 0.687 0.316
Br 0.911 0.214 0.281
Br 0.949 0.924 0.909
Br 0.914 0.923 0.437
Br 0.167 0.526 0.967
Br 0.824 0.187 0.517
Br 0.116 0.949 0.683
Br 0.484 0.851 0.931
Br 0.574 0.610 0.779
Br 0.725 0.417 0.164
Br 0.277 0.246 0.324
Br 0.355 0.805 0.185
Br 0.338 0.088 0.514
Br 0.185 0.368 0.656
Br 0.843 0.610 0.003
O 0.500 0.565 0.470
O 0.400 0.390 0.557
O 0.504 0.579 0.964
O 0.441 0.420 0.067
K has 6 to 8 Br/O at 2.79–3.89 Å (uncounted ones from 3.43); Ca has 6 Br/O at 2.19–2.96 Å; Pb has 3 to 6 Br/O at 2.17–3.34 Å (uncounted ones from 3.29).
Volume 31.79 Å³/atom. Energy +3.4 meV/atom.
By those neighbours, the K polyhedra share corners, edges and faces with one another and form a three-dimensional network; no two Ca share an anion; the Pb polyhedra share corners, edges and faces with one another and form isolated groups and chains. All the bonds between cations and anions together form a three-dimensional network.

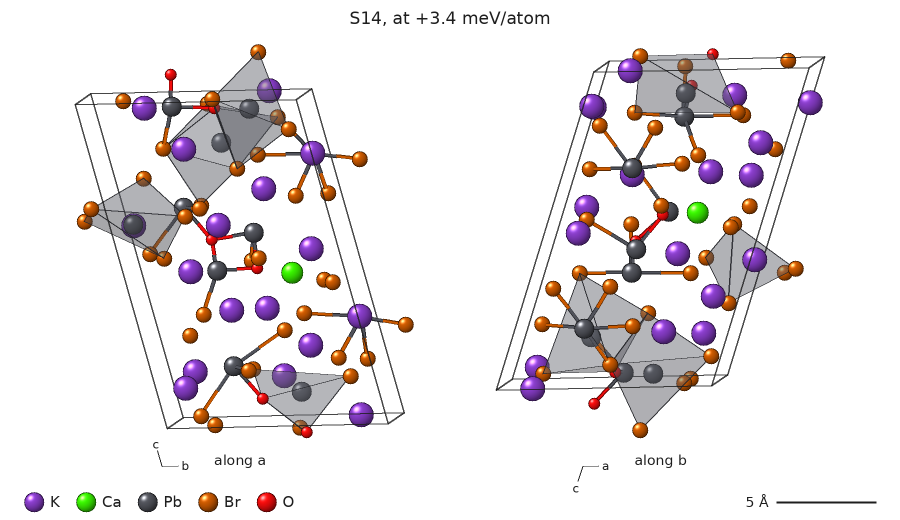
S14, at +3.4 meV/atom, seen along a (left) and along b (right), with its conventional cell outlined. Polyhedra are drawn round Pb where four to nine neighbours enclose it, and the bonds of K and Ca are left out.

S15, with 64 atoms in the cell that was calculated:
P1; a 11.674, b 11.934, c 17.123, α 100.1, β 101.3, γ 114.6
K 0.644 0.101 0.614
K 0.872 0.729 0.739
K 0.983 0.100 0.125
K 0.856 0.441 0.355
K 0.713 0.998 0.333
K 0.171 0.830 0.515
K 0.099 0.238 0.446
K 0.029 0.510 0.628
K 0.432 0.297 0.188
K 0.630 0.105 0.118
K 0.331 0.560 0.843
K 0.882 0.748 0.237
K 0.013 0.107 0.633
K 0.867 0.412 0.870
K 0.176 0.807 0.023
K 0.008 0.492 0.135
Ca 0.447 0.609 0.598
Pb 0.475 0.341 0.677
Pb 0.550 0.410 0.481
Pb 0.696 0.758 0.475
Pb 0.326 0.940 0.820
Pb 0.351 0.558 0.360
Pb 0.544 0.391 0.980
Pb 0.698 0.745 0.977
Pb 0.446 0.588 0.093
Pb 0.329 0.958 0.317
Pb 0.737 0.011 0.845
Pb 0.194 0.255 0.975
Br 0.702 0.857 0.652
Br 0.118 0.687 0.824
Br 0.916 0.231 0.271
Br 0.382 0.122 0.523
Br 0.357 0.778 0.686
Br 0.191 0.544 0.478
Br 0.852 0.212 0.514
Br 0.136 0.955 0.184
Br 0.499 0.863 0.436
Br 0.598 0.618 0.294
Br 0.720 0.424 0.161
Br 0.300 0.289 0.344
Br 0.572 0.145 0.794
Br 0.565 0.176 0.304
Br 0.231 0.393 0.651
Br 0.858 0.623 0.521
Br 0.725 0.875 0.149
Br 0.115 0.694 0.317
Br 0.927 0.193 0.790
Br 0.951 0.948 0.919
Br 0.964 0.938 0.426
Br 0.177 0.512 0.979
Br 0.833 0.207 0.998
Br 0.119 0.923 0.688
Br 0.513 0.869 0.938
Br 0.596 0.626 0.787
Br 0.754 0.412 0.684
Br 0.297 0.267 0.834
Br 0.381 0.818 0.193
Br 0.344 0.086 0.002
Br 0.209 0.384 0.159
Br 0.874 0.622 0.017
O 0.512 0.590 0.474
O 0.402 0.383 0.049
O 0.537 0.578 0.987
O 0.490 0.447 0.588
K has 6 or 7 Br/O at 2.76–3.77 Å (uncounted ones from 3.81); Ca has 6 Br/O at 2.18–3.18 Å; Pb has 3 to 6 Br/O at 2.13–3.35 Å (uncounted ones from 3.27).
Volume 31.83 Å³/atom. Energy +3.6 meV/atom.
By those neighbours, the K polyhedra share corners, edges and faces with one another and form a three-dimensional network; no two Ca share an anion; the Pb polyhedra share corners, edges and faces with one another and form sheets. All the bonds between cations and anions together form a three-dimensional network.

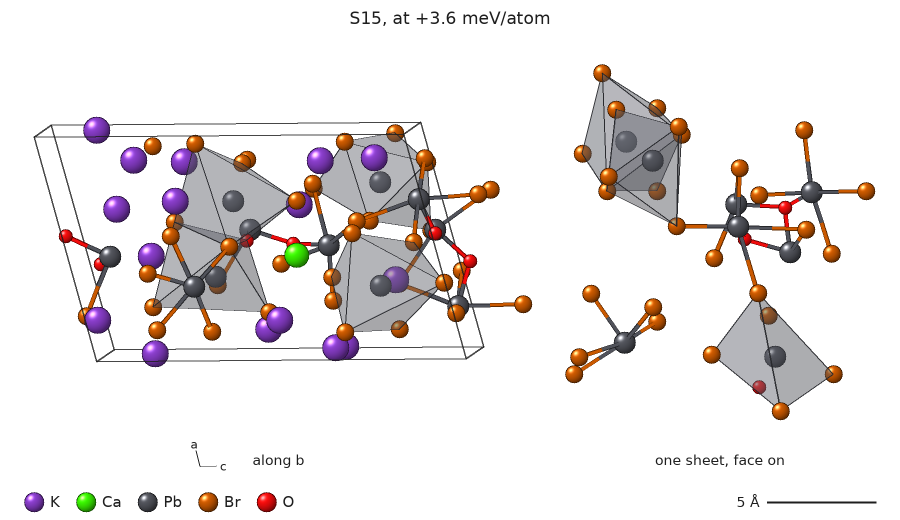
S15, at +3.6 meV/atom, seen along b (left) and as one sheet, face on (right), with its conventional cell outlined. Polyhedra are drawn round Pb where four to nine neighbours enclose it, and the bonds of K and Ca are left out.

S16, with 64 atoms in the cell that was calculated:
P1; a 11.684, b 11.888, c 17.177, α 100.2, β 101.1, γ 114.9
K 0.625 0.094 0.104
K 0.280 0.528 0.331
K 0.849 0.718 0.721
K 0.837 0.406 0.850
K 0.680 0.965 0.320
K 0.130 0.797 0.505
K 0.095 0.222 0.944
K 0.997 0.499 0.115
K 0.587 0.065 0.608
K 0.852 0.728 0.234
K 0.983 0.093 0.122
K 0.838 0.408 0.349
K 0.683 0.973 0.820
K 0.140 0.809 0.995
K 0.108 0.222 0.440
K 0.977 0.473 0.615
Ca 0.419 0.596 0.083
Pb 0.436 0.323 0.160
Pb 0.518 0.389 0.967
Pb 0.652 0.724 0.453
Pb 0.411 0.578 0.572
Pb 0.304 0.944 0.804
Pb 0.950 0.083 0.613
Pb 0.412 0.296 0.652
Pb 0.504 0.370 0.460
Pb 0.669 0.738 0.957
Pb 0.303 0.940 0.302
Pb 0.322 0.538 0.846
Br 0.701 0.855 0.633
Br 0.087 0.670 0.798
Br 0.902 0.199 0.756
Br 0.354 0.102 0.008
Br 0.355 0.812 0.676
Br 0.137 0.511 0.475
Br 0.541 0.161 0.793
Br 0.090 0.903 0.168
Br 0.467 0.840 0.424
Br 0.560 0.615 0.265
Br 0.693 0.390 0.658
Br 0.276 0.269 0.828
Br 0.541 0.143 0.282
Br 0.830 0.202 0.993
Br 0.198 0.382 0.140
Br 0.827 0.599 0.506
Br 0.682 0.840 0.131
Br 0.086 0.673 0.307
Br 0.899 0.193 0.269
Br 0.935 0.918 0.906
Br 0.937 0.927 0.426
Br 0.162 0.524 0.964
Br 0.805 0.172 0.506
Br 0.099 0.939 0.675
Br 0.469 0.845 0.921
Br 0.556 0.597 0.770
Br 0.716 0.407 0.162
Br 0.276 0.240 0.317
Br 0.340 0.778 0.171
Br 0.337 0.081 0.503
Br 0.166 0.342 0.643
Br 0.829 0.605 0.998
O 0.486 0.555 0.462
O 0.394 0.382 0.551
O 0.483 0.573 0.957
O 0.437 0.419 0.065
K has 5 to 8 Br/O at 2.83–3.76 Å (uncounted ones from 3.59); Ca has 6 Br/O at 2.18–3.17 Å (uncounted ones from 3.23); Pb has 3 to 6 Br/O at 2.13–3.43 Å (uncounted ones from 3.31).
Volume 31.73 Å³/atom. Energy +3.6 meV/atom.
By those neighbours, the K polyhedra share corners, edges and faces with one another and form a three-dimensional network; no two Ca share an anion; the Pb polyhedra share corners, edges and faces with one another and form a three-dimensional network. All the bonds between cations and anions together form a three-dimensional network.

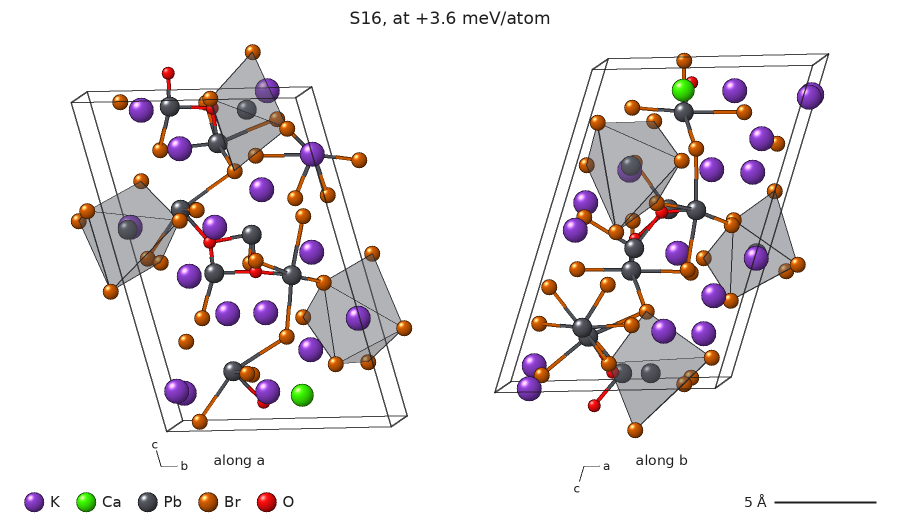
S16, at +3.6 meV/atom, seen along a (left) and along b (right), with its conventional cell outlined. Polyhedra are drawn round Pb where four to nine neighbours enclose it, and the bonds of K and Ca are left out.

S17, with 64 atoms in the cell that was calculated:
P1; a 11.717, b 12.022, c 17.169, α 100.3, β 101.0, γ 115.5
K 0.884 0.743 0.741
K 0.985 0.102 0.125
K 0.861 0.442 0.356
K 0.691 0.993 0.326
K 0.239 0.831 0.526
K 0.086 0.232 0.444
K 0.043 0.527 0.630
K 0.645 0.110 0.113
K 0.323 0.556 0.839
K 0.873 0.744 0.237
K 0.031 0.103 0.641
K 0.853 0.405 0.880
K 0.712 0.981 0.831
K 0.162 0.818 0.019
K 0.136 0.246 0.958
K 0.023 0.507 0.136
Ca 0.700 0.749 0.469
Pb 0.469 0.342 0.677
Pb 0.548 0.399 0.470
Pb 0.462 0.607 0.588
Pb 0.328 0.947 0.818
Pb 0.686 0.141 0.630
Pb 0.351 0.550 0.357
Pb 0.439 0.318 0.162
Pb 0.532 0.395 0.970
Pb 0.691 0.749 0.973
Pb 0.438 0.596 0.084
Pb 0.325 0.961 0.316
Br 0.741 0.874 0.640
Br 0.119 0.696 0.822
Br 0.912 0.224 0.273
Br 0.415 0.125 0.527
Br 0.373 0.784 0.704
Br 0.179 0.533 0.474
Br 0.841 0.221 0.517
Br 0.126 0.949 0.189
Br 0.511 0.855 0.443
Br 0.592 0.618 0.290
Br 0.722 0.421 0.166
Br 0.290 0.279 0.343
Br 0.564 0.149 0.777
Br 0.556 0.174 0.294
Br 0.229 0.384 0.643
Br 0.847 0.618 0.517
Br 0.722 0.873 0.149
Br 0.108 0.701 0.324
Br 0.923 0.223 0.766
Br 0.966 0.943 0.926
Br 0.923 0.934 0.434
Br 0.172 0.533 0.981
Br 0.850 0.220 0.002
Br 0.131 0.909 0.674
Br 0.507 0.866 0.940
Br 0.604 0.622 0.785
Br 0.758 0.410 0.683
Br 0.296 0.261 0.827
Br 0.364 0.806 0.196
Br 0.370 0.101 0.020
Br 0.216 0.388 0.161
Br 0.861 0.624 0.023
O 0.514 0.577 0.466
O 0.420 0.399 0.059
O 0.519 0.578 0.976
O 0.496 0.441 0.582
K has 6 to 8 Br/O at 2.84–3.84 Å (uncounted ones from 3.83); Ca has 6 Br/O at 2.26–3.00 Å; Pb has 3 to 6 Br/O at 2.17–3.34 Å (uncounted ones from 3.34).
Volume 31.99 Å³/atom. Energy +3.6 meV/atom.
By those neighbours, the K polyhedra share corners, edges and faces with one another and form a three-dimensional network; no two Ca share an anion; the Pb polyhedra share corners and edges with one another and form isolated groups and sheets. All the bonds between cations and anions together form a three-dimensional network.

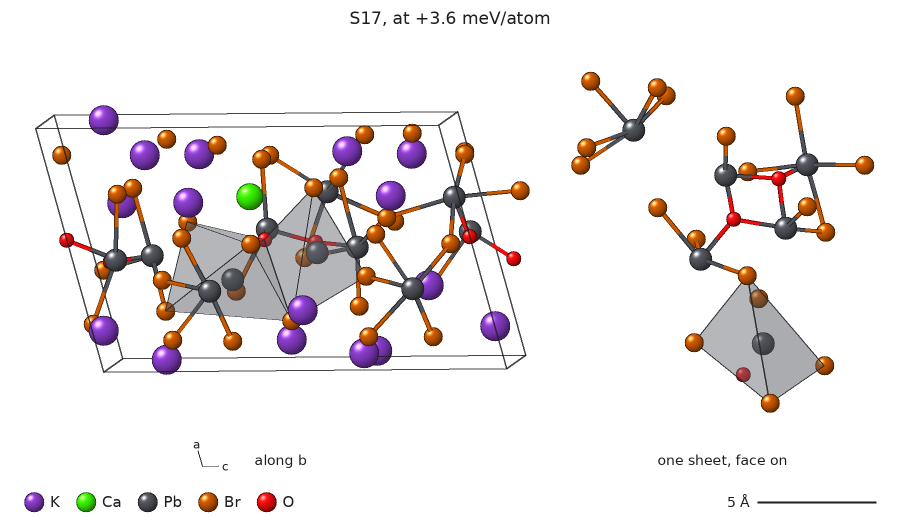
S17, at +3.6 meV/atom, seen along b (left) and as one sheet, face on (right), with its conventional cell outlined. Polyhedra are drawn round Pb where four to nine neighbours enclose it, and the bonds of K and Ca are left out.

S18, with 64 atoms in the cell that was calculated:
P1; a 11.698, b 12.015, c 17.179, α 100.2, β 101.1, γ 115.5
K 0.882 0.742 0.740
K 0.985 0.100 0.121
K 0.859 0.439 0.352
K 0.693 0.992 0.323
K 0.209 0.826 0.519
K 0.087 0.233 0.442
K 0.039 0.523 0.627
K 0.644 0.107 0.110
K 0.320 0.555 0.837
K 0.873 0.742 0.232
K 0.025 0.105 0.637
K 0.851 0.406 0.877
K 0.711 0.980 0.827
K 0.161 0.816 0.016
K 0.134 0.245 0.955
K 0.020 0.503 0.132
Ca 0.702 0.749 0.466
Pb 0.463 0.339 0.673
Pb 0.547 0.398 0.468
Pb 0.460 0.607 0.585
Pb 0.327 0.945 0.816
Pb 0.679 0.137 0.627
Pb 0.352 0.551 0.355
Pb 0.437 0.315 0.159
Pb 0.530 0.393 0.967
Pb 0.689 0.747 0.970
Pb 0.436 0.594 0.082
Pb 0.327 0.959 0.313
Br 0.740 0.872 0.636
Br 0.116 0.693 0.819
Br 0.913 0.222 0.270
Br 0.408 0.120 0.525
Br 0.366 0.785 0.697
Br 0.179 0.534 0.471
Br 0.839 0.216 0.515
Br 0.128 0.950 0.187
Br 0.513 0.854 0.438
Br 0.594 0.617 0.287
Br 0.720 0.418 0.163
Br 0.291 0.279 0.341
Br 0.562 0.149 0.775
Br 0.557 0.173 0.293
Br 0.226 0.385 0.642
Br 0.852 0.619 0.513
Br 0.722 0.872 0.145
Br 0.107 0.697 0.318
Br 0.918 0.221 0.763
Br 0.965 0.942 0.923
Br 0.928 0.933 0.432
Br 0.170 0.532 0.979
Br 0.848 0.218 0.998
Br 0.126 0.914 0.676
Br 0.505 0.864 0.936
Br 0.601 0.619 0.782
Br 0.752 0.407 0.678
Br 0.295 0.262 0.825
Br 0.366 0.807 0.193
Br 0.369 0.100 0.017
Br 0.215 0.387 0.160
Br 0.860 0.623 0.021
O 0.515 0.577 0.464
O 0.418 0.397 0.056
O 0.518 0.576 0.973
O 0.487 0.436 0.578
K has 6 to 8 Br/O at 2.84–3.84 Å (uncounted ones from 3.81); Ca has 6 Br/O at 2.26–2.99 Å; Pb has 3 to 6 Br/O at 2.17–3.35 Å (uncounted ones from 3.34).
Volume 31.95 Å³/atom. Energy +3.6 meV/atom.

S232, with 64 atoms in the cell that was calculated:
P1; a 12.226, b 12.475, c 16.707, α 95.2, β 105.8, γ 116.8
K 0.027 0.731 0.179
K 0.891 0.328 0.400
K 0.283 0.153 0.272
K 0.930 0.990 0.877
K 0.516 0.094 0.612
K 0.023 0.380 0.676
K 0.144 0.730 0.460
K 0.780 0.972 0.582
K 0.540 0.994 0.350
K 0.262 0.167 0.765
K 0.939 0.994 0.365
K 0.532 0.109 0.113
K 0.977 0.323 0.175
K 0.144 0.723 0.969
K 0.775 0.932 0.068
K 0.470 0.958 0.833
Ca 0.274 0.350 0.538
Pb 0.693 0.540 0.350
Pb 0.627 0.490 0.564
Pb 0.428 0.569 0.412
Pb 0.475 0.675 0.648
Pb 0.716 0.588 0.875
Pb 0.614 0.495 0.073
Pb 0.252 0.347 0.036
Pb 0.420 0.576 0.913
Pb 0.045 0.736 0.706
Pb 0.824 0.295 0.879
Pb 0.467 0.681 0.155
Br 0.152 0.300 0.357
Br 0.311 0.907 0.170
Br 0.721 0.055 0.754
Br 0.890 0.569 0.512
Br 0.064 0.139 0.097
Br 0.458 0.825 0.517
Br 0.903 0.512 0.783
Br 0.162 0.929 0.856
Br 0.178 0.520 0.552
Br 0.407 0.444 0.724
Br 0.572 0.255 0.799
Br 0.774 0.766 0.686
Br 0.940 0.521 0.281
Br 0.742 0.195 0.528
Br 0.660 0.799 0.386
Br 0.411 0.234 0.497
Br 0.105 0.283 0.845
Br 0.239 0.921 0.647
Br 0.762 0.083 0.242
Br 0.935 0.805 0.999
Br 0.065 0.154 0.572
Br 0.461 0.817 0.018
Br 0.727 0.147 0.996
Br 0.154 0.927 0.355
Br 0.166 0.527 0.082
Br 0.411 0.445 0.226
Br 0.594 0.277 0.302
Br 0.756 0.753 0.193
Br 0.239 0.674 0.775
Br 0.838 0.487 0.008
Br 0.622 0.785 0.861
Br 0.403 0.236 0.983
O 0.456 0.533 0.547
O 0.594 0.554 0.954
O 0.438 0.536 0.050
O 0.580 0.516 0.434
K has 6 to 8 Br at 3.11–3.86 Å; Ca has 6 Br/O at 2.32–2.92 Å; Pb has 4 to 6 Br/O at 2.17–3.26 Å (uncounted ones from 3.30).
Volume 33.10 Å³/atom. Energy +10.2 meV/atom.
By those neighbours, the K polyhedra share corners, edges and faces with one another and form a three-dimensional network; no two Ca share an anion; the Pb polyhedra share corners, edges and faces with one another and form chains. All the bonds between cations and anions together form a three-dimensional network.

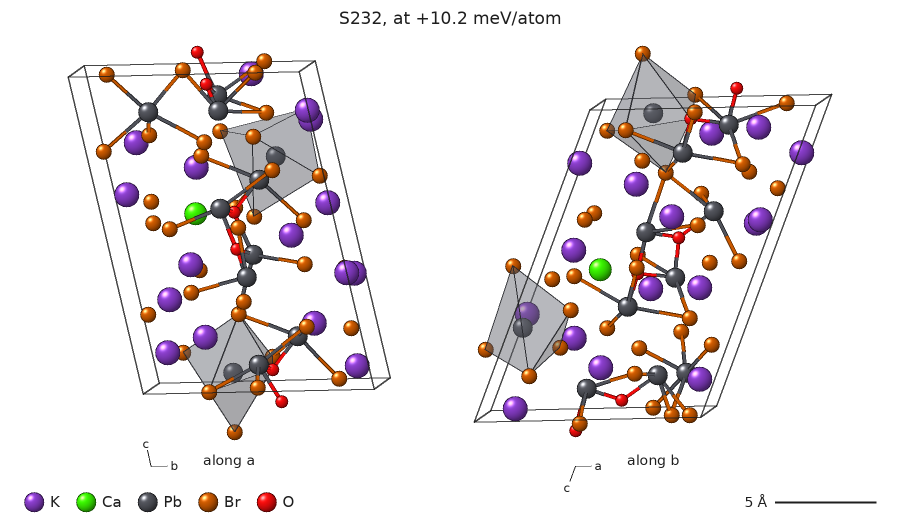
S232, at +10.2 meV/atom, seen along a (left) and along b (right), with its conventional cell outlined. Polyhedra are drawn round Pb where four to nine neighbours enclose it, and the bonds of K and Ca are left out.

S242, with 64 atoms in the cell that was calculated:
P1; a 12.184, b 12.217, c 17.100, α 105.7, β 93.6, γ 118.1
K 0.643 0.121 0.611
K 0.772 0.669 0.669
K 0.022 0.074 0.155
K 0.878 0.453 0.373
K 0.653 0.997 0.312
K 0.261 0.852 0.537
K 0.027 0.234 0.437
K 0.996 0.477 0.650
K 0.307 0.540 0.836
K 0.840 0.724 0.242
K 0.001 0.052 0.651
K 0.907 0.466 0.889
K 0.682 0.994 0.820
K 0.292 0.861 0.043
K 0.103 0.234 0.944
K 0.039 0.525 0.150
Ca 0.640 0.744 0.446
Pb 0.454 0.358 0.663
Pb 0.510 0.397 0.445
Pb 0.427 0.604 0.585
Pb 0.203 0.953 0.813
Pb 0.311 0.524 0.348
Pb 0.401 0.281 0.120
Pb 0.519 0.383 0.929
Pb 0.686 0.741 0.959
Pb 0.438 0.584 0.074
Pb 0.286 0.942 0.307
Pb 0.686 0.152 0.109
Br 0.686 0.865 0.622
Br 0.145 0.703 0.836
Br 0.900 0.226 0.256
Br 0.395 0.137 0.515
Br 0.941 0.938 0.820
Br 0.158 0.542 0.482
Br 0.492 0.111 0.227
Br 0.095 0.854 0.168
Br 0.475 0.849 0.437
Br 0.546 0.589 0.270
Br 0.745 0.415 0.189
Br 0.237 0.246 0.332
Br 0.432 0.994 0.730
Br 0.783 0.262 0.483
Br 0.201 0.362 0.626
Br 0.776 0.620 0.476
Br 0.724 0.855 0.145
Br 0.084 0.726 0.348
Br 0.910 0.243 0.750
Br 0.172 0.043 0.012
Br 0.860 0.939 0.416
Br 0.182 0.538 0.990
Br 0.853 0.237 0.997
Br 0.061 0.799 0.647
Br 0.531 0.863 0.965
Br 0.561 0.657 0.772
Br 0.721 0.423 0.722
Br 0.260 0.229 0.799
Br 0.343 0.759 0.215
Br 0.493 0.141 0.990
Br 0.202 0.367 0.148
Br 0.790 0.583 0.024
O 0.461 0.561 0.452
O 0.420 0.386 0.032
O 0.508 0.570 0.953
O 0.510 0.474 0.578
K has 6 to 8 Br/O at 2.89–3.66 Å (uncounted ones from 3.42); Ca has 6 Br/O at 2.30–2.90 Å; Pb has 4 to 6 Br/O at 2.16–3.38 Å (uncounted ones from 3.40).
Volume 32.93 Å³/atom. Energy +10.6 meV/atom.
By those neighbours, the K polyhedra share corners, edges and faces with one another and form a three-dimensional network; no two Ca share an anion; the Pb polyhedra share corners, edges and faces with one another and form sheets. All the bonds between cations and anions together form a three-dimensional network.

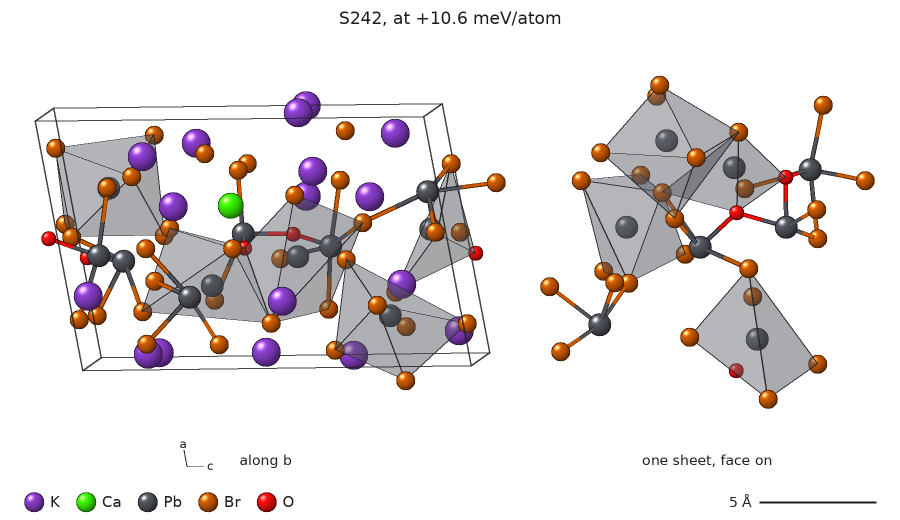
S242, at +10.6 meV/atom, seen along b (left) and as one sheet, face on (right), with its conventional cell outlined. Polyhedra are drawn round Pb where four to nine neighbours enclose it, and the bonds of K and Ca are left out.

S274, with 64 atoms in the cell that was calculated:
P1; a 12.221, b 12.451, c 16.782, α 95.1, β 108.1, γ 116.3
K 0.895 0.317 0.386
K 0.325 0.193 0.314
K 0.924 0.987 0.870
K 0.001 0.383 0.665
K 0.130 0.738 0.476
K 0.791 0.965 0.578
K 0.507 0.969 0.348
K 0.889 0.322 0.871
K 0.485 0.688 0.167
K 0.280 0.155 0.753
K 0.937 0.966 0.376
K 0.528 0.093 0.120
K 0.047 0.400 0.165
K 0.153 0.745 0.980
K 0.773 0.918 0.079
K 0.556 0.019 0.880
Ca 0.257 0.359 0.538
Pb 0.667 0.518 0.351
Pb 0.604 0.470 0.563
Pb 0.411 0.557 0.405
Pb 0.057 0.742 0.198
Pb 0.478 0.683 0.647
Pb 0.507 0.067 0.623
Pb 0.733 0.604 0.881
Pb 0.634 0.484 0.068
Pb 0.264 0.323 0.020
Pb 0.423 0.563 0.915
Pb 0.035 0.758 0.691
Br 0.139 0.301 0.349
Br 0.280 0.958 0.168
Br 0.710 0.035 0.736
Br 0.043 0.922 0.576
Br 0.791 0.743 0.201
Br 0.450 0.817 0.508
Br 0.687 0.184 0.541
Br 0.152 0.936 0.849
Br 0.941 0.535 0.281
Br 0.403 0.445 0.724
Br 0.586 0.255 0.773
Br 0.773 0.751 0.680
Br 0.270 0.686 0.251
Br 0.868 0.538 0.512
Br 0.652 0.770 0.388
Br 0.371 0.211 0.522
Br 0.115 0.264 0.821
Br 0.317 0.862 0.696
Br 0.728 0.032 0.252
Br 0.945 0.828 0.009
Br 0.003 0.188 0.530
Br 0.459 0.826 0.007
Br 0.876 0.154 0.007
Br 0.179 0.924 0.359
Br 0.175 0.497 0.020
Br 0.372 0.415 0.215
Br 0.600 0.262 0.303
Br 0.180 0.539 0.562
Br 0.959 0.556 0.787
Br 0.877 0.509 0.016
Br 0.625 0.785 0.858
Br 0.460 0.218 0.967
O 0.445 0.528 0.544
O 0.613 0.564 0.956
O 0.440 0.487 0.033
O 0.540 0.469 0.425
K has 5 to 8 Br/O at 2.95–3.87 Å (uncounted ones from 3.17); Ca has 6 Br/O at 2.29–2.91 Å; Pb has 4 to 6 Br/O at 2.14–3.35 Å (uncounted ones from 3.35).
Volume 32.80 Å³/atom. Energy +11.6 meV/atom.
By those neighbours, the K polyhedra share corners, edges and faces with one another and form a three-dimensional network; no two Ca share an anion; the Pb polyhedra share corners, edges and faces with one another and form a three-dimensional network. All the bonds between cations and anions together form a three-dimensional network.

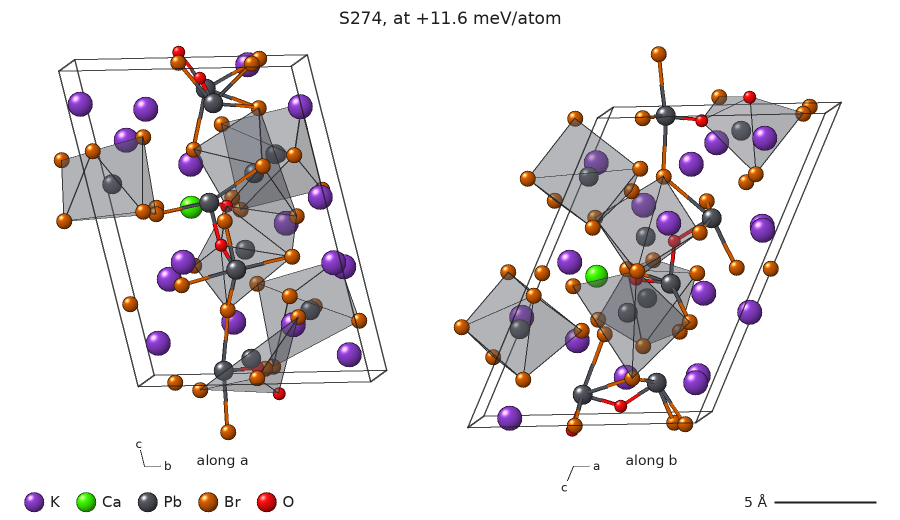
S274, at +11.6 meV/atom, seen along a (left) and along b (right), with its conventional cell outlined. Polyhedra are drawn round Pb where four to nine neighbours enclose it, and the bonds of K and Ca are left out.

The lowest state's formation energy from the elements is -1.534 eV per atom. It lies at +38.7 meV/atom against the lowest mixture of the competing phases that were tried. At 0 K in this potential, K16CaPb11Br32O4 is unstable against decomposition into KBr, KPb2Br5, Pb9Br10O4 and K2CaBr4. In this potential, at 100 and 200 K K16CaPb11Br32O4 is unstable, and would split into K2CaBr4, KBr, KPb2Br5 and Pb9Br10O4; at 300 and 450 K it is unstable, and would split into K2CaBr4, KBr, KPb2Br5 and Pb3Br2O2; at 600, 750 and 900 K it is unstable, and would split into KBr, KCaBr3, KPbBr3 and Pb3Br2O2.
